# Inelastic neutron scattering: K3AgSe2O6, polymorph F1

The nominal charges in K3AgSe2O6 are K +1, Ag +1, Se +4 and O -2.

The phonons here are calculated in the learned interatomic potential that was used for the structure search.

A neutron that creates a phonon loses that phonon's energy, so the scattering at each momentum transfer Q maps the spectrum. For one mode of angular frequency ω and eigenvector e, the strength is |Σ b·exp(−Q·U·Q/2)·(Q·e)/√m|²·(n + 1)·ħ/(2ω). Σ runs over the primitive cell's N atoms, b is the natural element's coherent scattering length in pymatgen's table, U the atom's mean square displacement, m its mass and n the mode's occupation. The dynamical matrix is taken at Q with the atoms' positions in its phases, so e already holds the phase factor through which the atoms interfere. S(Q, E) is the sum of the strengths in an energy bin, averaged over the directions of Q, and divided by N and by the bin's width. Modes under 0.1 THz are left out.

Polymorph F1's values are those of ordering F1-1 (P-1, 24 atoms) alone. It stands for 100% of the weight at 300 K, which is its own and that of any other orderings that weren't calculated and are assigned to it. It is periodic, so disorder among the sites isn't included.

## Polymorph F1

The phonons are the learned potential's, from a supercell of 312 atoms. In each of 40 shells of Q, 0.25 1/Å thick, 100 vectors were drawn at random. The table gives S(Q, E) in thousandths of fm² per meV and atom, averaged over ranges of Q in 1/Å. Empty rows are skipped. Below the optical modes the scattering comes from few of the vectors, and is the least sure. Warming fills the low modes, but its thermal factor also weakens every one-phonon line, so the warm spectrum can lie under the cold one at high energies.

| Energy (meV) | 20 K, Q 0 to 2 | 20 K, Q 2 to 4 | 20 K, Q 4 to 6 | 20 K, Q 6 to 8 | 20 K, Q 8 to 10 | 300 K, Q 2 to 10 |
| --- | --- | --- | --- | --- | --- | --- |
| 0.0 to 2.6 | 2.9 | 20.0 | 74.1 | 163.0 | 186.9 | 452.2 |
| 2.6 to 5.2 | 5.2 | 37.2 | 125.6 | 195.1 | 312.4 | 374.1 |
| 5.2 to 7.8 | 7.9 | 60.8 | 168.1 | 264.7 | 415.6 | 357.2 |
| 7.8 to 10.4 | 6.3 | 47.4 | 146.3 | 225.8 | 347.4 | 250.5 |
| 10.4 to 13.0 | 5.4 | 45.5 | 132.5 | 195.6 | 307.6 | 178.1 |
| 13.0 to 15.7 | 6.7 | 53.0 | 140.1 | 228.0 | 333.4 | 167.4 |
| 15.7 to 18.3 | 4.7 | 34.1 | 87.3 | 147.7 | 207.8 | 92.4 |
| 18.3 to 20.9 | 3.9 | 25.7 | 65.3 | 110.7 | 153.6 | 61.3 |
| 20.9 to 23.5 | 2.9 | 17.2 | 48.6 | 76.7 | 113.8 | 41.3 |
| 23.5 to 26.1 | 0.9 | 5.1 | 14.9 | 24.4 | 33.2 | 12.0 |
| 26.1 to 28.7 | 0.7 | 5.4 | 13.7 | 20.0 | 31.5 | 10.0 |
| 28.7 to 31.3 | 1.1 | 7.1 | 17.6 | 30.4 | 39.8 | 13.1 |
| 31.3 to 33.9 | 1.4 | 9.5 | 24.0 | 40.6 | 51.8 | 17.0 |
| 41.7 to 44.4 | 0.5 | 3.2 | 6.3 | 12.1 | 16.2 | 4.4 |
| 44.4 to 47.0 | 2.3 | 13.4 | 33.8 | 57.5 | 84.6 | 20.3 |
| 47.0 to 49.6 | 1.3 | 7.7 | 20.2 | 35.7 | 43.8 | 12.1 |
| 49.6 to 52.2 | 1.1 | 7.0 | 17.0 | 31.6 | 40.9 | 10.9 |
| 54.8 to 57.4 | 0.2 | 1.6 | 3.9 | 6.0 | 7.6 | 2.2 |
| 57.4 to 60.0 | 1.2 | 8.0 | 18.2 | 34.3 | 47.3 | 11.8 |
| 60.0 to 62.6 | 0.5 | 3.0 | 7.8 | 14.0 | 18.8 | 4.9 |
| 86.1 to 88.7 | 0.0 | 0.1 | 0.1 | 0.3 | 0.3 | 0.1 |
| 88.7 to 91.3 | 0.4 | 3.7 | 9.2 | 16.1 | 22.3 | 5.6 |
| 91.3 to 93.9 | 0.3 | 3.4 | 6.7 | 13.4 | 18.3 | 4.6 |
| 93.9 to 96.5 | 0.2 | 1.7 | 3.2 | 6.4 | 8.5 | 2.2 |
| 96.5 to 99.1 | 0.6 | 5.2 | 10.8 | 21.0 | 27.4 | 7.2 |
| 99.1 to 101.7 | 0.5 | 2.8 | 6.3 | 12.9 | 16.9 | 4.3 |
| 101.7 to 104.4 | 1.4 | 6.2 | 14.0 | 27.8 | 36.1 | 8.8 |
| 104.4 to 107.0 | 0.4 | 2.1 | 4.1 | 8.8 | 12.6 | 2.9 |

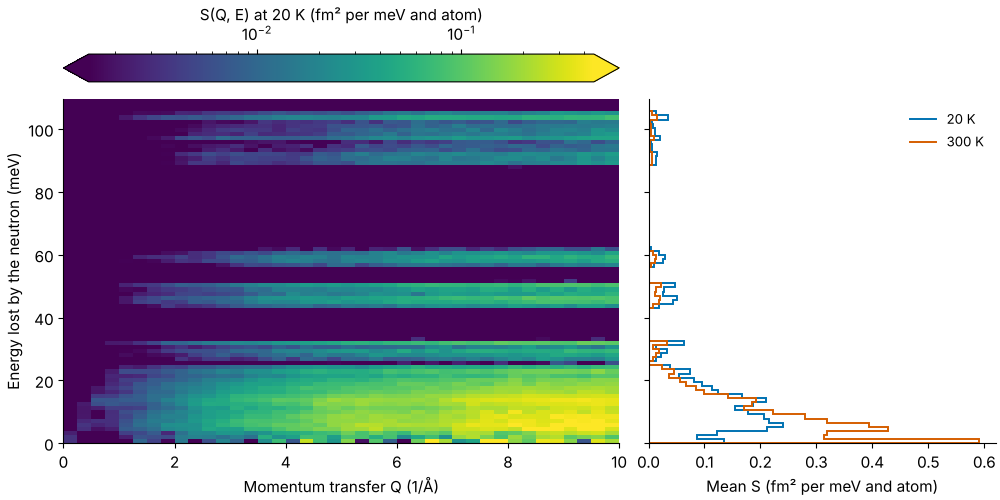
The coherent one-phonon scattering by a powder of F1 at 20 K (left, on a logarithmic scale), and its mean over Q from 2 to 10 1/Å at two temperatures (right). The speckle comes from sampling 100 vectors in each shell of Q.

These are the peaks of the mean spectrum at 20 K. A peak is a bin, 1.30 meV wide, that stands over three combined standard errors above the dip between it and any higher one. The search starts after the first bin that lies wholly above 0.1 THz, and at most the ten highest are listed.

| Energy (meV) | THz | S (fm² per meV and atom) | Standard error of S over ten batches of directions |
| --- | --- | --- | --- |
| 5.9 | 1.42 | 0.2394 | ±0.0059 |
| 13.7 | 3.31 | 0.2097 | ±0.0045 |
| 22.8 | 5.52 | 0.0733 | ±0.0012 |
| 29.4 | 7.10 | 0.0334 | ±0.0008 |
| 32.0 | 7.73 | 0.0625 | ±0.0016 |
| 46.3 | 11.20 | 0.0515 | ±0.0006 |
| 50.2 | 12.14 | 0.0477 | ±0.0009 |
| 59.4 | 14.35 | 0.0290 | ±0.0010 |
| 97.2 | 23.50 | 0.0209 | ±0.0004 |
| 103.7 | 25.08 | 0.0356 | ±0.0005 |

## Limits

As a test, six supercells were drawn from the harmonic phonons' own distribution of displacements, with zero-point motion. This is the rms force that the harmonic constants miss in them, as a share of the whole, at the first of 100, 300 and 600 K where it passes 40%. A large share need not shift an element's mean frequency much.

| T (K) | All atoms of F1 | O | K | Se | Ag |
| --- | --- | --- | --- | --- | --- |
| 300 | 36% | 38% | 41% | 32% | 39% |
| 600 | 50% | 54% | 54% | 42% | 60% |

The bars cover the sampling alone. Incoherent scattering, absorption, scattering by several phonons and the modes' widths are left out, as is which Q and E an instrument can reach. With the force constants interpolated between the supercell's own wave vectors, F1 has imaginary modes down to 0.51i THz, which are left out of any sum that meets them. At q = (−2/15, 2/15, 1/15) in the conventional cell's reciprocal axes, interpolation gives 0.51i THz, and a supercell that holds that wave vector gives 0.53 THz. So that mode is an artefact of the interpolation. False softness tends to overstate the atoms' thermal motion, and makes other values that hang on the lowest modes less sure. In F1 50% of the rms force at 600 K isn't harmonic, so its values at that temperature and above are rough. For K in F1 41% of the rms force isn't harmonic at 300 K, so that element's motion is rough from there. No separate long-range electric term is added to the phonons, so the splitting of longitudinal from transverse optical modes is missing at Γ and rough near it.
